# Powder patterns and thermal motion: Tb2H5Cl, polymorph S1

DFT here is VASP in r²SCAN+rVV10.

The nominal charges in Tb2H5Cl are Tb +3, H -1 and Cl -1.

The phonons here are calculated in the learned interatomic potential that was used for the structure search.

A powder pattern is how a laboratory would recognise the phase. The lines' places follow from the cell by Bragg's law, λ = 2d sin θ, and their strengths from the structure factor F = Σ f·exp(−2π² g·U·g)·exp(2πi g·r), summed over the atoms. Here g is the reciprocal vector of length 1/d, r an atom's place, U its tensor of mean square displacements, and f its scattering strength. For X-rays f starts at the atomic number and falls with sin θ/λ, and for neutrons it's a fixed length, which doesn't grow with the atomic number. Both come from standard tables for neutral, natural atoms. The wavelength is set to λ = 1.5406 Å (copper Kα₁) throughout.

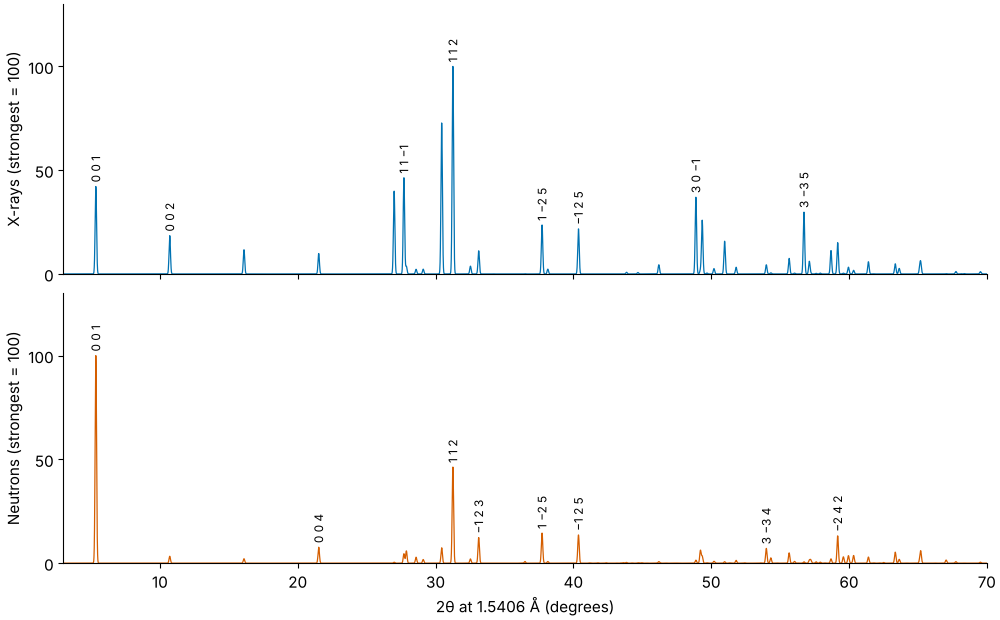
The calculated powder pattern of S1, for X-rays (top) and neutrons (bottom). Lines are given a full width of 0.12°, and some strong peaks are labelled, in the conventional cell of S1, by the reflection that adds the most at their top.

## Polymorph S1

DFT's static cell, in P1, has a = 6.385, b = 6.385 and c = 16.503 Å, with α = 93.7°, β = 93.7° and γ = 120.0°. The thermal strain comes from the learned potential's phonons in twelve strained cells. To first order it is the elastic compliance times Σ E·γ/V, where E is a mode's energy with its zero-point part, γ its Grüneisen tensor and V the volume. At 300 K that gives 0.99%, 0.99% and 0.84% along a, b and c. The cell then has a = 6.448, b = 6.448 and c = 16.641 Å, with α = 93.7°, β = 93.7° and γ = 120.0°, which is 2.8% larger in volume. The fractional coordinates are left as DFT's.

### Thermal motion

An atom of mass m has U = Σ E·e·e*/(m·ω²), averaged over the mesh's wave vectors and summed over the branches, where E is a mode's energy with its zero-point part and e the atom's part of its eigenvector. These come from the learned potential's harmonic phonons, on a mesh of 10×10×4. A finite mesh misses a little of the longest waves' motion. At 300 K the distinct sites have the following, in Å², with B = 8π²U for the mean.

| Element and Wyckoff letter | x | y | z | Least U | Middle | Greatest | Mean U | B |
| --- | --- | --- | --- | --- | --- | --- | --- | --- |
| H a | 0.0339 | 0.5337 | 0.6017 | 0.0150 | 0.0151 | 0.0683 | 0.0328 | 2.59 |
| H a | 0.6942 | 0.5409 | 0.5366 | 0.0175 | 0.0215 | 0.0316 | 0.0235 | 1.86 |
| H a | 0.5700 | 0.4058 | 0.2613 | 0.0182 | 0.0212 | 0.0232 | 0.0209 | 1.65 |
| H a | 0.2908 | 0.1242 | 0.3738 | 0.0153 | 0.0155 | 0.0412 | 0.0240 | 1.89 |
| H a | 0.6314 | 0.1149 | 0.3350 | 0.0182 | 0.0211 | 0.0277 | 0.0223 | 1.76 |
| H a | 0.6226 | 0.1571 | 0.4628 | 0.0177 | 0.0207 | 0.0308 | 0.0230 | 1.82 |
| H a | 0.7515 | 0.2363 | 0.7382 | 0.0182 | 0.0215 | 0.0235 | 0.0211 | 1.66 |
| H a | 0.2339 | 0.0673 | 0.2039 | 0.0150 | 0.0152 | 0.0366 | 0.0222 | 1.76 |
| H a | 0.7077 | 0.5324 | 0.6647 | 0.0181 | 0.0219 | 0.0276 | 0.0226 | 1.78 |
| H a | 0.0944 | 0.5942 | 0.7826 | 0.0152 | 0.0153 | 0.0395 | 0.0233 | 1.84 |
| H a | 0.7066 | 0.8731 | 0.6196 | 0.0150 | 0.0151 | 0.0684 | 0.0328 | 2.59 |
| H a | 0.3587 | 0.8298 | 0.5366 | 0.0175 | 0.0216 | 0.0315 | 0.0235 | 1.86 |
| H a | 0.2557 | 0.7697 | 0.2613 | 0.0182 | 0.0211 | 0.0233 | 0.0209 | 1.65 |
| H a | 0.9720 | 0.4720 | 0.4172 | 0.0152 | 0.0153 | 0.0551 | 0.0286 | 2.25 |
| H a | 0.2740 | 0.4610 | 0.3350 | 0.0182 | 0.0212 | 0.0275 | 0.0223 | 1.76 |
| H a | 0.3176 | 0.4528 | 0.4628 | 0.0177 | 0.0205 | 0.0309 | 0.0230 | 1.82 |
| H a | 0.4225 | 0.5942 | 0.7382 | 0.0182 | 0.0216 | 0.0234 | 0.0211 | 1.66 |
| H a | 0.9067 | 0.4068 | 0.2222 | 0.0155 | 0.0156 | 0.0371 | 0.0227 | 1.79 |
| H a | 0.3798 | 0.9023 | 0.6647 | 0.0181 | 0.0218 | 0.0277 | 0.0226 | 1.78 |
| H a | 0.7647 | 0.9311 | 0.7933 | 0.0152 | 0.0153 | 0.0395 | 0.0233 | 1.84 |
| H a | 0.3596 | 0.1928 | 0.5787 | 0.0151 | 0.0153 | 0.0444 | 0.0250 | 1.97 |
| H a | 0.9831 | 0.1652 | 0.5366 | 0.0175 | 0.0215 | 0.0316 | 0.0235 | 1.86 |
| H a | 0.9338 | 0.0841 | 0.2613 | 0.0182 | 0.0212 | 0.0232 | 0.0209 | 1.65 |
| H a | 0.6382 | 0.8049 | 0.4159 | 0.0152 | 0.0153 | 0.0552 | 0.0286 | 2.26 |
| H a | 0.9280 | 0.7576 | 0.3350 | 0.0182 | 0.0211 | 0.0277 | 0.0223 | 1.76 |
| H a | 0.0219 | 0.8521 | 0.4629 | 0.0177 | 0.0207 | 0.0308 | 0.0230 | 1.82 |
| H a | 0.0647 | 0.9075 | 0.7383 | 0.0182 | 0.0215 | 0.0235 | 0.0211 | 1.66 |
| H a | 0.5727 | 0.7394 | 0.2203 | 0.0155 | 0.0156 | 0.0371 | 0.0227 | 1.79 |
| H a | 0.0776 | 0.2300 | 0.6647 | 0.0181 | 0.0219 | 0.0276 | 0.0226 | 1.78 |
| H a | 0.4263 | 0.2594 | 0.7780 | 0.0155 | 0.0156 | 0.0357 | 0.0223 | 1.76 |
| Cl a | 0.5363 | 0.3691 | 0.0911 | 0.0077 | 0.0102 | 0.0106 | 0.0095 | 0.75 |
| Cl a | 0.8018 | 0.3070 | 0.9086 | 0.0077 | 0.0104 | 0.0105 | 0.0096 | 0.76 |
| Cl a | 0.1956 | 0.6894 | 0.0911 | 0.0078 | 0.0104 | 0.0105 | 0.0096 | 0.75 |
| Cl a | 0.4661 | 0.6309 | 0.9086 | 0.0077 | 0.0104 | 0.0106 | 0.0096 | 0.76 |
| Cl a | 0.8565 | 0.0300 | 0.0910 | 0.0078 | 0.0103 | 0.0106 | 0.0096 | 0.75 |
| Cl a | 0.1423 | 0.9714 | 0.9088 | 0.0078 | 0.0104 | 0.0106 | 0.0096 | 0.76 |
| Tb a | 0.6978 | 0.1982 | 0.6006 | 0.0045 | 0.0049 | 0.0060 | 0.0051 | 0.40 |
| Tb a | 0.5634 | 0.0657 | 0.1996 | 0.0045 | 0.0047 | 0.0070 | 0.0054 | 0.42 |
| Tb a | 0.7671 | 0.6019 | 0.8001 | 0.0044 | 0.0047 | 0.0070 | 0.0054 | 0.42 |
| Tb a | 0.6292 | 0.4619 | 0.3988 | 0.0046 | 0.0048 | 0.0060 | 0.0051 | 0.40 |
| Tb a | 0.3688 | 0.5329 | 0.6007 | 0.0047 | 0.0047 | 0.0060 | 0.0051 | 0.40 |
| Tb a | 0.2326 | 0.3969 | 0.1996 | 0.0044 | 0.0047 | 0.0070 | 0.0054 | 0.42 |
| Tb a | 0.4353 | 0.9333 | 0.8001 | 0.0045 | 0.0046 | 0.0070 | 0.0054 | 0.42 |
| Tb a | 0.2986 | 0.8025 | 0.3988 | 0.0045 | 0.0049 | 0.0060 | 0.0051 | 0.40 |
| Tb a | 0.0341 | 0.8692 | 0.6007 | 0.0045 | 0.0049 | 0.0060 | 0.0051 | 0.40 |
| Tb a | 0.9014 | 0.7350 | 0.1996 | 0.0045 | 0.0047 | 0.0070 | 0.0054 | 0.42 |
| Tb a | 0.0985 | 0.2651 | 0.8001 | 0.0044 | 0.0047 | 0.0070 | 0.0054 | 0.42 |
| Tb a | 0.9697 | 0.1331 | 0.3988 | 0.0046 | 0.0048 | 0.0060 | 0.0051 | 0.40 |

| T (K) | Mean U of H | Mean U of Cl | Mean U of Tb |
| --- | --- | --- | --- |
| 0 | 0.0189 | 0.0028 | 0.0010 |
| 100 | 0.0197 | 0.0041 | 0.0020 |
| 200 | 0.0213 | 0.0067 | 0.0036 |
| 300 | 0.0236 | 0.0096 | 0.0052 |
| 400 | 0.0265 | 0.0125 | 0.0069 |
| 600 | 0.0333 | 0.0186 | 0.0104 |
| 900 | 0.0451 | 0.0277 | 0.0155 |

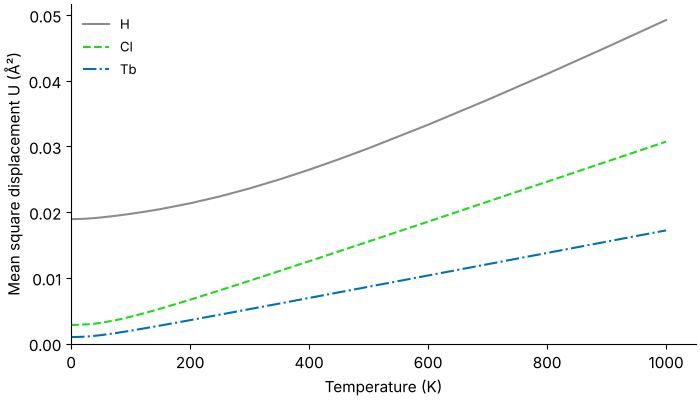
The harmonic mean square displacement along one direction in S1, averaged over directions and over each element's atoms. What remains at 0 K is zero-point motion.

### The strongest X-ray line, worked through

For 0 0 1, d = 16.5007 Å, so 2θ = 5.35° and sin θ/λ = 0.0303 per Å. Each element's sum is over its atoms in the calculated cell of 48, and holds their phases and thermal factors.

| Element | f (electrons) | Sum, real part | Imaginary part |
| --- | --- | --- | --- |
| H | 0.99 | −12.859 | −0.025 |
| Cl | 16.82 | 5.039 | −0.003 |
| Tb | 64.45 | −2.969 | 0.007 |

Adding f times each sum gives |F| = 119.3 electrons. The line's strength is |F|² times the number of equivalent reflections, 2, times the Lorentz and polarisation factor (1 + cos²2θ)/(sin²θ·cos θ) = 914.7. Neutrons have the same form without the factor 1 + cos²2θ.

### Lines

From 2θ = 3.1° to 70°, 118 distinct reflections reach 1% of the strongest for X-rays or for neutrons. Reflections that overlap are listed apart.

| h k l | d (Å) | 2θ (°) | Equivalents | X-ray F (electrons) | X-ray strength (strongest = 100) | Neutron F (fm) | Neutron strength (strongest = 100) |
| --- | --- | --- | --- | --- | --- | --- | --- |
| 0 0 1 | 16.5007 | 5.35 | 2 | 119.3 | 100.0 | 74.4 | 100.0 |
| 0 0 2 | 8.2504 | 10.71 | 2 | 158.6 | 43.8 | 27.1 | 3.3 |
| 0 0 3 | 5.5002 | 16.10 | 2 | 190.8 | 27.7 | 32.4 | 2.1 |
| 0 0 4 | 4.1252 | 21.52 | 2 | 236.1 | 23.3 | 81.7 | 7.7 |
| 0 0 5 | 3.3001 | 27.00 | 2 | 603.2 | 94.7 | 24.2 | 0.4 |
| 1 1 −1 | 3.2175 | 27.70 | 2 | 386.4 | 36.8 | 46.8 | 1.5 |
| 1 −2 0 | 3.2172 | 27.71 | 2 | 385.7 | 36.6 | 46.2 | 1.5 |
| 2 −1 0 | 3.2172 | 27.71 | 2 | 385.4 | 36.6 | 46.0 | 1.5 |
| −2 1 1 | 3.1972 | 27.88 | 2 | 109.9 | 2.9 | 53.5 | 2.0 |
| 1 −2 1 | 3.1972 | 27.88 | 2 | 109.4 | 2.9 | 53.3 | 2.0 |
| 1 1 0 | 3.1969 | 27.89 | 2 | 107.8 | 2.8 | 52.8 | 1.9 |
| 1 1 −2 | 3.1204 | 28.58 | 2 | 85.8 | 1.7 | 37.9 | 1.0 |
| −1 2 1 | 3.1198 | 28.59 | 2 | 88.2 | 1.8 | 37.9 | 1.0 |
| 2 −1 1 | 3.1197 | 28.59 | 2 | 89.2 | 1.8 | 37.9 | 1.0 |
| −2 1 2 | 3.0659 | 29.10 | 2 | 89.7 | 1.8 | 30.3 | 0.6 |
| 1 −2 2 | 3.0658 | 29.10 | 2 | 90.3 | 1.8 | 30.2 | 0.6 |
| 1 1 1 | 3.0652 | 29.11 | 2 | 92.4 | 1.9 | 29.8 | 0.6 |
| 1 1 −3 | 2.9343 | 30.44 | 2 | 535.6 | 57.8 | 64.5 | 2.5 |
| −1 2 2 | 2.9334 | 30.45 | 2 | 536.0 | 57.8 | 64.8 | 2.5 |
| 2 −1 2 | 2.9332 | 30.45 | 2 | 536.3 | 57.9 | 65.0 | 2.5 |
| −2 1 3 | 2.8596 | 31.25 | 2 | 646.6 | 79.6 | 166.0 | 15.5 |
| 1 −2 3 | 2.8595 | 31.26 | 2 | 646.5 | 79.5 | 166.0 | 15.5 |
| 1 1 2 | 2.8586 | 31.26 | 2 | 646.8 | 79.5 | 166.4 | 15.6 |
| 0 0 6 | 2.7501 | 32.53 | 2 | 226.1 | 8.9 | 62.3 | 2.0 |
| 1 1 −4 | 2.7023 | 33.12 | 2 | 232.0 | 9.0 | 90.8 | 4.2 |
| −1 2 3 | 2.7014 | 33.14 | 2 | 229.8 | 8.9 | 90.4 | 4.1 |
| 2 −1 3 | 2.7012 | 33.14 | 2 | 229.1 | 8.8 | 90.3 | 4.1 |
| −2 1 5 | 2.3828 | 37.72 | 2 | 387.0 | 18.9 | 111.1 | 4.9 |
| 1 −2 5 | 2.3826 | 37.72 | 2 | 386.8 | 18.9 | 110.9 | 4.9 |
| 1 1 4 | 2.3817 | 37.74 | 2 | 386.1 | 18.8 | 110.6 | 4.9 |
| 0 0 7 | 2.3572 | 38.15 | 2 | 211.2 | 5.5 | 44.9 | 0.8 |
| 1 1 −6 | 2.2330 | 40.36 | 2 | 400.3 | 17.4 | 114.0 | 4.6 |
| −1 2 5 | 2.2321 | 40.38 | 2 | 400.7 | 17.4 | 114.4 | 4.6 |
| 2 −1 5 | 2.2319 | 40.38 | 2 | 400.9 | 17.5 | 114.6 | 4.6 |
| 0 0 8 | 2.0626 | 43.86 | 2 | 145.0 | 1.9 | 28.8 | 0.3 |
| −2 1 7 | 1.9636 | 46.19 | 2 | 209.9 | 3.5 | 29.7 | 0.2 |
| 1 −2 7 | 1.9635 | 46.20 | 2 | 210.3 | 3.6 | 29.6 | 0.2 |
| 1 1 6 | 1.9628 | 46.21 | 2 | 211.9 | 3.6 | 29.4 | 0.2 |
| 0 3 −1 | 1.8615 | 48.89 | 2 | 643.5 | 29.2 | 43.6 | 0.5 |
| 3 0 −1 | 1.8614 | 48.89 | 2 | 643.9 | 29.3 | 43.6 | 0.5 |
| 3 −3 0 | 1.8614 | 48.89 | 2 | 643.5 | 29.2 | 43.6 | 0.5 |
| 0 3 −2 | 1.8498 | 49.22 | 2 | 100.7 | 0.7 | 63.7 | 1.0 |
| 3 0 −2 | 1.8498 | 49.22 | 2 | 101.8 | 0.7 | 63.6 | 1.0 |
| −3 3 1 | 1.8497 | 49.22 | 2 | 99.0 | 0.7 | 63.9 | 1.0 |
| 3 −3 1 | 1.8497 | 49.22 | 2 | 97.0 | 0.7 | 64.0 | 1.0 |
| 0 3 0 | 1.8496 | 49.22 | 2 | 95.3 | 0.6 | 64.3 | 1.0 |
| 3 0 0 | 1.8496 | 49.22 | 2 | 94.4 | 0.6 | 64.4 | 1.0 |
| 1 1 −8 | 1.8457 | 49.34 | 2 | 549.5 | 20.9 | 67.0 | 1.1 |
| −1 2 7 | 1.8450 | 49.35 | 2 | 548.8 | 20.8 | 66.5 | 1.1 |
| 2 −1 7 | 1.8449 | 49.36 | 2 | 548.8 | 20.8 | 66.3 | 1.1 |
| 0 0 9 | 1.8334 | 49.69 | 2 | 127.2 | 1.1 | 27.2 | 0.2 |
| 3 0 −3 | 1.8160 | 50.20 | 2 | 125.5 | 1.0 | 23.8 | 0.1 |
| 0 3 −3 | 1.8160 | 50.20 | 2 | 125.2 | 1.0 | 24.0 | 0.1 |
| −3 3 2 | 1.8158 | 50.20 | 2 | 124.5 | 1.0 | 24.4 | 0.1 |
| 3 −3 2 | 1.8157 | 50.20 | 2 | 124.1 | 1.0 | 24.8 | 0.1 |
| 0 3 1 | 1.8156 | 50.21 | 2 | 123.4 | 1.0 | 25.2 | 0.2 |
| 3 0 1 | 1.8156 | 50.21 | 2 | 123.3 | 1.0 | 25.4 | 0.2 |
| −2 1 8 | 1.7903 | 50.97 | 2 | 445.4 | 12.7 | 31.5 | 0.2 |
| 1 −2 8 | 1.7902 | 50.97 | 2 | 445.2 | 12.7 | 31.4 | 0.2 |
| 1 1 7 | 1.7896 | 50.99 | 2 | 444.9 | 12.7 | 31.4 | 0.2 |
| 3 0 −4 | 1.7635 | 51.80 | 2 | 145.0 | 1.3 | 32.2 | 0.2 |
| 0 3 −4 | 1.7635 | 51.80 | 2 | 144.8 | 1.3 | 32.0 | 0.2 |
| −3 3 3 | 1.7632 | 51.81 | 2 | 144.7 | 1.3 | 31.6 | 0.2 |
| 3 −3 3 | 1.7631 | 51.81 | 2 | 144.5 | 1.3 | 31.1 | 0.2 |
| 0 3 2 | 1.7630 | 51.82 | 2 | 144.5 | 1.3 | 30.7 | 0.2 |
| 3 0 2 | 1.7629 | 51.82 | 2 | 144.5 | 1.3 | 30.6 | 0.2 |
| 3 0 −5 | 1.6970 | 53.99 | 2 | 174.8 | 1.7 | 75.1 | 1.2 |
| 0 3 −5 | 1.6970 | 53.99 | 2 | 175.4 | 1.7 | 74.9 | 1.2 |
| −3 3 4 | 1.6967 | 54.00 | 2 | 176.5 | 1.8 | 74.8 | 1.2 |
| 3 −3 4 | 1.6966 | 54.00 | 2 | 177.9 | 1.8 | 74.9 | 1.2 |
| 0 3 3 | 1.6964 | 54.01 | 2 | 179.1 | 1.8 | 74.9 | 1.2 |
| 3 0 3 | 1.6964 | 54.01 | 2 | 179.9 | 1.8 | 74.7 | 1.2 |
| 0 0 10 | 1.6501 | 55.66 | 2 | 581.7 | 17.8 | 155.9 | 5.0 |
| 3 0 −6 | 1.6217 | 56.72 | 2 | 489.4 | 12.1 | 23.4 | 0.1 |
| 0 3 −6 | 1.6216 | 56.72 | 2 | 489.1 | 12.0 | 23.2 | 0.1 |
| −3 3 5 | 1.6214 | 56.73 | 2 | 489.1 | 12.0 | 23.3 | 0.1 |
| 3 −3 5 | 1.6212 | 56.74 | 2 | 489.2 | 12.0 | 23.5 | 0.1 |
| 0 3 4 | 1.6210 | 56.74 | 2 | 489.2 | 12.0 | 23.6 | 0.1 |
| 3 0 4 | 1.6209 | 56.75 | 2 | 489.5 | 12.1 | 23.4 | 0.1 |
| 2 −4 1 | 1.6112 | 57.12 | 2 | 311.1 | 4.8 | 47.8 | 0.4 |
| −4 2 1 | 1.6112 | 57.12 | 2 | 311.8 | 4.8 | 48.2 | 0.5 |
| 2 2 −1 | 1.6112 | 57.12 | 2 | 310.4 | 4.8 | 46.8 | 0.4 |
| −4 2 3 | 1.5718 | 58.69 | 2 | 437.9 | 8.9 | 60.1 | 0.7 |
| 2 −4 3 | 1.5718 | 58.69 | 2 | 437.9 | 8.9 | 60.3 | 0.7 |
| 2 2 1 | 1.5716 | 58.70 | 2 | 439.0 | 9.0 | 60.9 | 0.7 |
| 2 2 −4 | 1.5602 | 59.17 | 2 | 513.3 | 12.1 | 154.2 | 4.4 |
| −2 4 2 | 1.5599 | 59.18 | 2 | 513.1 | 12.0 | 154.6 | 4.4 |
| 4 −2 2 | 1.5598 | 59.19 | 2 | 513.5 | 12.1 | 154.9 | 4.4 |
| 1 1 −10 | 1.5505 | 59.58 | 2 | 81.1 | 0.3 | 74.9 | 1.0 |
| −1 2 9 | 1.5500 | 59.60 | 2 | 82.0 | 0.3 | 75.3 | 1.0 |
| 2 −1 9 | 1.5499 | 59.60 | 2 | 82.3 | 0.3 | 75.4 | 1.0 |
| 3 0 −7 | 1.5419 | 59.94 | 2 | 175.5 | 1.4 | 58.4 | 0.6 |
| 0 3 −7 | 1.5419 | 59.95 | 2 | 174.7 | 1.4 | 58.2 | 0.6 |
| −3 3 6 | 1.5416 | 59.96 | 2 | 173.4 | 1.3 | 58.1 | 0.6 |
| 3 −3 6 | 1.5414 | 59.96 | 2 | 171.8 | 1.3 | 58.1 | 0.6 |
| 0 3 5 | 1.5412 | 59.97 | 2 | 170.5 | 1.3 | 58.1 | 0.6 |
| 3 0 5 | 1.5411 | 59.98 | 2 | 169.9 | 1.3 | 57.9 | 0.6 |
| −4 2 4 | 1.5330 | 60.33 | 2 | 179.9 | 1.4 | 83.3 | 1.2 |
| 2 −4 4 | 1.5329 | 60.33 | 2 | 178.6 | 1.4 | 83.0 | 1.2 |
| 2 2 2 | 1.5326 | 60.35 | 2 | 175.4 | 1.3 | 82.3 | 1.2 |
| −2 1 10 | 1.5088 | 61.40 | 2 | 336.1 | 4.8 | 75.2 | 1.0 |
| 1 −2 10 | 1.5087 | 61.40 | 2 | 336.2 | 4.8 | 75.4 | 1.0 |
| 1 1 9 | 1.5082 | 61.42 | 2 | 336.6 | 4.8 | 76.0 | 1.0 |
| 2 2 −6 | 1.4671 | 63.34 | 2 | 318.6 | 4.0 | 104.4 | 1.8 |
| −2 4 4 | 1.4667 | 63.36 | 2 | 317.2 | 4.0 | 103.6 | 1.8 |
| 4 −2 4 | 1.4666 | 63.37 | 2 | 317.2 | 4.0 | 103.6 | 1.8 |
| 3 0 −8 | 1.4613 | 63.63 | 2 | 167.3 | 1.1 | 43.2 | 0.3 |
| 0 3 −8 | 1.4612 | 63.63 | 2 | 167.2 | 1.1 | 43.3 | 0.3 |
| −3 3 7 | 1.4609 | 63.64 | 2 | 167.2 | 1.1 | 43.6 | 0.3 |
| 3 −3 7 | 1.4608 | 63.65 | 2 | 167.3 | 1.1 | 43.6 | 0.3 |
| 0 3 6 | 1.4606 | 63.66 | 2 | 167.2 | 1.1 | 43.8 | 0.3 |
| 3 0 6 | 1.4605 | 63.66 | 2 | 167.4 | 1.1 | 44.0 | 0.3 |
| 1 1 −11 | 1.4313 | 65.12 | 2 | 251.4 | 2.3 | 53.3 | 0.5 |
| −1 2 10 | 1.4308 | 65.14 | 2 | 251.0 | 2.3 | 52.9 | 0.4 |
| 2 −1 10 | 1.4307 | 65.15 | 2 | 250.9 | 2.3 | 52.8 | 0.4 |
| −4 2 6 | 1.4298 | 65.20 | 2 | 326.5 | 3.9 | 106.8 | 1.8 |
| 2 −4 6 | 1.4298 | 65.20 | 2 | 326.3 | 3.9 | 106.9 | 1.8 |
| 2 2 4 | 1.4293 | 65.22 | 2 | 327.3 | 4.0 | 107.9 | 1.9 |

## Limits

As a test, six supercells were drawn from the harmonic phonons' own distribution of displacements, with zero-point motion. This is the rms force that the harmonic constants miss in them, as a share of the whole, at the first of 100, 300 and 600 K where it passes 40%. The test's supercell is smaller than the phonons', and has harmonic constants of its own. A large share need not shift an element's mean frequency much.

| T (K) | All atoms of S1 | H | Cl | Tb |
| --- | --- | --- | --- | --- |
| 100 | 33% | 28% | 19% | 43% |

Texture, absorption, anomalous scattering and diffuse scattering are left out. For Tb in S1 43% of the rms force isn't harmonic at 100 K, so that element's motion is rough from there. No separate long-range electric term is added to the phonons, so the splitting of longitudinal from transverse optical modes is missing at Γ and rough near it. Ordinary hydrogen gives neutrons a large incoherent background, and the deuteride's strengths would differ.
